# The electronic properties of each polymorph of Zn4Cu5Si2

Zn4Cu5Si2 is treated as an alloy, with no charges. A search with a learned interatomic potential found its low states, of which a few were chosen to stand for the rest. The states were relaxed in DFT (VASP 6.6.1, r²SCAN+rVV10, PAW, a cutoff of 600 eV, no spin-orbit coupling and no U), keeping their symmetry. They were picked by the potential's energies, as the lowest states of the close polymorphs and of some unlike ones, with samples of the orderings, so some low states are left out. The relaxations used a coarser k-mesh than the final energies and bands. A structure is given by its space group, its conventional cell in Å and degrees, and one atom of each site, with its Wyckoff position and fractional coordinates. Wave vectors and meshes refer to the primitive cell that was calculated, which isn't always the one printed. An atom's neighbours are those within 1.2 times the distance of its nearest, with each distance scaled by the two atoms' covalent radii, and any within the sum of those radii.

## Each polymorph's properties

Each polymorph has its own properties, averaged over its own orderings and no others. An ordering's share is the potential's, for all the orderings that it stands for, times the Boltzmann factor of what DFT changes in the energy of its cell. Where one ordering's DFT energy is rough, its polymorph keeps the potential's shares, and DFT moves no weight. An error of 1 meV per atom in a large cell is several kT, so DFT's shares can fall on one ordering by chance, and the average under the potential's own shares follows in brackets. The spread is that over the orderings. The polymorphs' properties are for static structures, with no thermal expansion and no shift of the gap by vibrations.

Polymorph F1 at 100 K: F1-1 100%. That is 1.0 effective orderings, and the weights are the potential's.
volume: 12.66 Å³/atom
share that is metallic: 1.00
r²SCAN+rVV10 gap: 0.000 eV
density of states at the Fermi level: 0.166 per eV and atom

Polymorph F1 at 200 K: F1-1 100%. That is 1.0 effective orderings, and the weights are the potential's.
volume: 12.66 Å³/atom
share that is metallic: 1.00
r²SCAN+rVV10 gap: 0.000 eV
density of states at the Fermi level: 0.166 per eV and atom

Polymorph F1 at 300 K: F1-1 100%. That is 1.0 effective orderings, and the weights are the potential's.
volume: 12.66 Å³/atom, spread 0.00 (12.66)
share that is metallic: 1.00
r²SCAN+rVV10 gap: 0.000 eV
density of states at the Fermi level: 0.166 per eV and atom

Polymorph F1 at 450 K: F1-1 100%. That is 1.0 effective orderings, and DFT moved 0.3% of the weight.
volume: 12.66 Å³/atom, spread 0.00 (12.66)
share that is metallic: 1.00
r²SCAN+rVV10 gap: 0.000 eV
density of states at the Fermi level: 0.166 per eV and atom, spread 0.001 (0.166)

Polymorph F1 at 600 K: F1-1 86%, F1-259 13%. That is 1.3 effective orderings, and DFT moved 9.0% of the weight.
volume: 12.66 Å³/atom, spread 0.01 (12.66)
share that is metallic: 1.00
r²SCAN+rVV10 gap: 0.000 eV
density of states at the Fermi level: 0.168 per eV and atom, spread 0.006 (0.167)

Polymorph F1 at 750 K: F1-259 47%, F1-1 30%, F1-626 11%, F1-433 10%, F1-747 1.8%. That is 3.0 effective orderings, and DFT moved 23% of the weight.
volume: 12.64 Å³/atom, spread 0.02 (12.64)
share that is metallic: 1.00
r²SCAN+rVV10 gap: 0.000 eV
density of states at the Fermi level: 0.180 per eV and atom, spread 0.012 (0.181)

Polymorph F1 at 900 K: F1-626 37%, F1-259 19%, F1-747 16%, F1-433 16%, F1-1130 10%. That is 4.2 effective orderings, and DFT moved 31% of the weight.
volume: 12.62 Å³/atom, spread 0.03 (12.61)
share that is metallic: 1.00
r²SCAN+rVV10 gap: 0.000 eV
density of states at the Fermi level: 0.195 per eV and atom, spread 0.018 (0.207)

Polymorph F1 at 1050 K: F1-1130 35%, F1-626 30%, F1-747 25%, F1-433 6.8%, F1-259 3.5%. That is 3.6 effective orderings, and DFT moved 22% of the weight.
volume: 12.60 Å³/atom, spread 0.03 (12.59)
share that is metallic: 1.00
r²SCAN+rVV10 gap: 0.000 eV
density of states at the Fermi level: 0.207 per eV and atom, spread 0.018 (0.215)

Polymorph F1 at 1200 K: F1-1130 61%, F1-747 21%, F1-626 15%, F1-433 2.2%. That is 2.3 effective orderings, and DFT moved 10% of the weight.
volume: 12.59 Å³/atom, spread 0.02 (12.59)
share that is metallic: 1.00
r²SCAN+rVV10 gap: 0.000 eV
density of states at the Fermi level: 0.213 per eV and atom, spread 0.014 (0.217)

Polymorph F1 at 1500 K: F1-1130 87%, F1-747 9.5%, F1-626 3.2%. That is 1.3 effective orderings, and DFT moved 1.8% of the weight.
volume: 12.58 Å³/atom, spread 0.01 (12.58)
share that is metallic: 1.00
r²SCAN+rVV10 gap: 0.000 eV
density of states at the Fermi level: 0.216 per eV and atom, spread 0.007 (0.217)

Polymorph F1 at 1800 K: F1-1130 95%, F1-747 4.2%. That is 1.1 effective orderings, and DFT moved 0.4% of the weight.
volume: 12.58 Å³/atom, spread 0.01 (12.58)
share that is metallic: 1.00
r²SCAN+rVV10 gap: 0.000 eV
density of states at the Fermi level: 0.217 per eV and atom, spread 0.004 (0.217)

Polymorph F2 at 100 K: F2-1 100%. That is 1.0 effective orderings, and the weights are the potential's.
volume: 12.70 Å³/atom
share that is metallic: 1.00
r²SCAN+rVV10 gap: 0.000 eV
density of states at the Fermi level: 0.184 per eV and atom

Polymorph F2 at 200 K: F2-1 100%. That is 1.0 effective orderings, and the weights are the potential's.
volume: 12.70 Å³/atom, spread 0.00 (12.70)
share that is metallic: 1.00
r²SCAN+rVV10 gap: 0.000 eV
density of states at the Fermi level: 0.184 per eV and atom

Polymorph F2 at 300 K: F2-1 100%. That is 1.0 effective orderings, and DFT moved 0.3% of the weight.
volume: 12.70 Å³/atom, spread 0.00 (12.70)
share that is metallic: 1.00
r²SCAN+rVV10 gap: 0.000 eV
density of states at the Fermi level: 0.184 per eV and atom, spread 0.000 (0.184)

Polymorph F2 at 450 K: F2-1 78%, F2-42 22%. That is 1.5 effective orderings, and DFT moved 14% of the weight.
volume: 12.71 Å³/atom, spread 0.01 (12.71)
share that is metallic: 1.00
r²SCAN+rVV10 gap: 0.000 eV
density of states at the Fermi level: 0.183 per eV and atom, spread 0.002 (0.184)

Polymorph F2 at 600 K: F2-42 75%, F2-1 25%. That is 1.6 effective orderings, and DFT moved 21% of the weight.
volume: 12.72 Å³/atom, spread 0.01 (12.72)
share that is metallic: 1.00
r²SCAN+rVV10 gap: 0.000 eV
density of states at the Fermi level: 0.180 per eV and atom, spread 0.002 (0.181)

Polymorph F2 at 750 K: F2-42 92%, F2-1 7.4%. That is 1.2 effective orderings, and DFT moved 8.4% of the weight.
volume: 12.73 Å³/atom, spread 0.01 (12.73)
share that is metallic: 1.00
r²SCAN+rVV10 gap: 0.000 eV
density of states at the Fermi level: 0.180 per eV and atom, spread 0.002 (0.180)

Polymorph F2 at 900 K: F2-42 91%, F2-1 2.9%, F2-177 2.3%, F2-92 1.6%, F2-370 1.1%. That is 1.2 effective orderings, and DFT moved 12% of the weight.
volume: 12.73 Å³/atom, spread 0.01 (12.73)
share that is metallic: 1.00
r²SCAN+rVV10 gap: 0.000 eV
density of states at the Fermi level: 0.181 per eV and atom, spread 0.006 (0.184)

Polymorph F2 at 1050 K: F2-42 56%, F2-370 28%, F2-177 7.5%, F2-227 6.2%, F2-92 1.9%. That is 2.5 effective orderings, and DFT moved 27% of the weight.
volume: 12.76 Å³/atom, spread 0.04 (12.77)
share that is metallic: 1.00
r²SCAN+rVV10 gap: 0.000 eV
density of states at the Fermi level: 0.193 per eV and atom, spread 0.016 (0.201)

Polymorph F2 at 1200 K: F2-370 82%, F2-42 8.5%, F2-227 5.5%, F2-177 4.0%. That is 1.5 effective orderings, and DFT moved 8.1% of the weight.
volume: 12.80 Å³/atom, spread 0.02 (12.80)
share that is metallic: 1.00
r²SCAN+rVV10 gap: 0.000 eV
density of states at the Fermi level: 0.209 per eV and atom, spread 0.009 (0.211)

Polymorph F2 at 1500 K: F2-370 99%. That is 1.0 effective orderings, and DFT moved 0.4% of the weight.
volume: 12.81 Å³/atom, spread 0.00 (12.81)
share that is metallic: 1.00
r²SCAN+rVV10 gap: 0.000 eV
density of states at the Fermi level: 0.212 per eV and atom, spread 0.001 (0.212)

Polymorph F2 at 1800 K: F2-370 100%. That is 1.0 effective orderings, and DFT moved under 0.05% of the weight.
volume: 12.81 Å³/atom, spread 0.00 (12.81)
share that is metallic: 1.00
r²SCAN+rVV10 gap: 0.000 eV
density of states at the Fermi level: 0.212 per eV and atom, spread 0.000 (0.212)

Polymorph S1095, which is taken as one ordered structure:
volume: 12.76 Å³/atom
share that is metallic: 1.00
r²SCAN+rVV10 gap: 0.000 eV
density of states at the Fermi level: 0.147 per eV and atom

The average density of states at the Fermi level of polymorph F1 at 900 K, as each ordering's share times its value:
F1-626: 0.3740 × 0.184 = 0.0688
F1-259: 0.1899 × 0.184 = 0.0350
F1-747: 0.1573 × 0.228 = 0.0359
F1-433: 0.1559 × 0.193 = 0.0302
F1-1130: 0.0987 × 0.216 = 0.0213
F1-1: 0.0243 × 0.166 = 0.0040
The sum is 0.1951 over shares of 1.0000, which gives 0.195 per eV and atom.

The average density of states at the Fermi level of polymorph F2 at 300 K, as each ordering's share times its value:
F2-1: 0.9967 × 0.184 = 0.1838
F2-42: 0.0033 × 0.179 = 0.0006
The sum is 0.1844 over shares of 1.0000, which gives 0.184 per eV and atom.

The average density of states at the Fermi level of polymorph F2 at 900 K, as each ordering's share times its value:
F2-42: 0.9112 × 0.179 = 0.1632
F2-1: 0.0290 × 0.184 = 0.0053
F2-177: 0.0234 × 0.208 = 0.0049
F2-92: 0.0156 × 0.189 = 0.0030
F2-370: 0.0110 × 0.212 = 0.0023
F2-227: 0.0097 × 0.207 = 0.0020
The sum is 0.1807 over shares of 1.0000, which gives 0.181 per eV and atom.

The mean density of states of polymorph F1 at 300 K, per eV and atom, every 0.2 eV from -8 eV, with each ordering's valence top or Fermi level at 0:
4.26 2.81 1.10 0.53 0.33 0.35 0.35 0.30 0.39 0.43 0.37 0.34 0.44 0.59 0.93 0.96 1.16 1.66 2.07 2.17 2.27 2.57 2.90 2.50 1.08 0.56 0.52 0.48 0.50 0.50 0.41 0.32 0.35 0.37 0.29 0.22 0.26 0.26 0.23 0.19 0.15 0.18 0.18 0.13 0.16 0.27 0.28 0.30 0.32 0.33 0.37 0.31 0.32 0.35 0.37 0.30 0.31 0.36 0.33 0.43 0.35 0.32 0.38 0.34 0.33 0.36 0.32 0.33 0.34 0.37 0.40

The mean density of states of polymorph F1 at 900 K, per eV and atom, every 0.2 eV from -8 eV, with each ordering's valence top or Fermi level at 0:
3.46 3.00 1.75 0.62 0.34 0.30 0.29 0.31 0.33 0.34 0.36 0.40 0.47 0.55 0.71 0.84 1.08 1.50 1.89 2.02 1.99 2.07 2.25 2.31 1.99 1.47 1.00 0.70 0.55 0.48 0.43 0.39 0.35 0.33 0.30 0.27 0.26 0.26 0.24 0.21 0.19 0.20 0.21 0.22 0.22 0.24 0.26 0.27 0.30 0.32 0.31 0.30 0.33 0.33 0.33 0.32 0.33 0.33 0.33 0.34 0.34 0.34 0.35 0.34 0.34 0.35 0.34 0.35 0.34 0.35 0.36

The mean density of states of polymorph F2 at 300 K, per eV and atom, every 0.2 eV from -8 eV, with each ordering's valence top or Fermi level at 0:
4.46 3.74 1.43 0.56 0.37 0.35 0.33 0.32 0.37 0.42 0.37 0.37 0.47 0.60 0.80 0.92 1.16 1.63 2.00 2.23 2.30 2.66 2.96 2.50 1.06 0.60 0.49 0.51 0.53 0.45 0.39 0.38 0.36 0.30 0.28 0.28 0.27 0.24 0.24 0.21 0.18 0.15 0.14 0.15 0.17 0.20 0.28 0.34 0.33 0.35 0.31 0.34 0.34 0.34 0.35 0.31 0.30 0.34 0.38 0.42 0.35 0.32 0.31 0.35 0.37 0.35 0.33 0.37 0.36 0.40 0.35

The mean density of states of polymorph F2 at 900 K, per eV and atom, every 0.2 eV from -8 eV, with each ordering's valence top or Fermi level at 0:
4.46 3.47 1.25 0.53 0.32 0.33 0.33 0.33 0.36 0.41 0.38 0.40 0.45 0.60 0.78 0.98 1.20 1.71 2.05 2.16 2.31 2.58 2.69 2.07 1.13 0.88 0.69 0.59 0.52 0.44 0.41 0.37 0.33 0.30 0.31 0.27 0.26 0.27 0.21 0.20 0.18 0.17 0.15 0.18 0.20 0.23 0.28 0.32 0.30 0.31 0.33 0.36 0.32 0.33 0.32 0.34 0.34 0.35 0.37 0.38 0.35 0.32 0.33 0.35 0.36 0.36 0.33 0.36 0.35 0.38 0.36

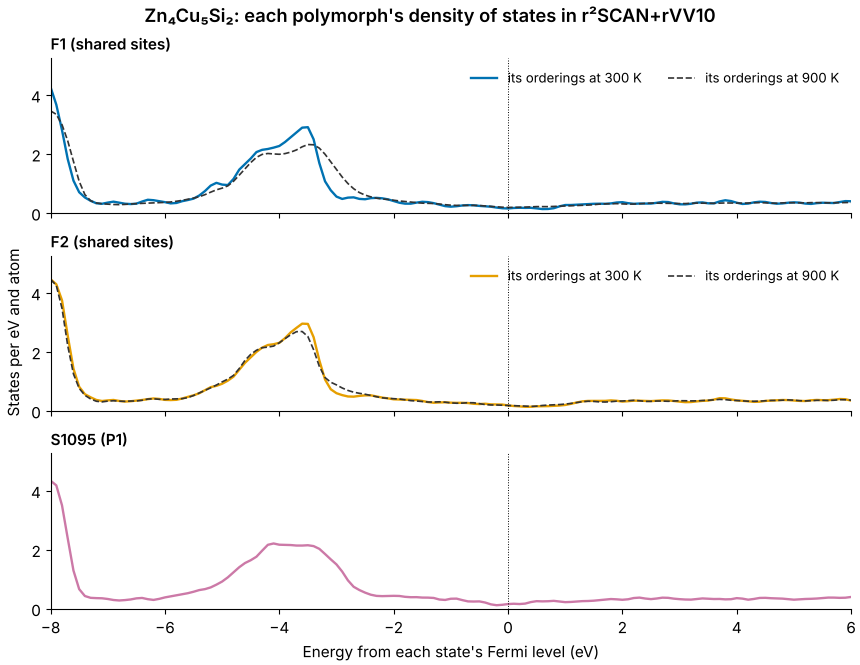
The density of states of F1, F2 and S1095. F1 and F2 are each averaged over its own static orderings, as weighted at 300 and 900 K. Each state's Fermi level is put at 0, and each is smeared by 0.1 eV.
